# The electronic structure of AlCrGaAgBr8O, state by state (part 3 of 3)

The nominal charges in AlCrGaAgBr8O are Al +3, Cr +3, Ga +3, Ag +1, Br -1 and O -2. A search with a learned interatomic potential found its low states, of which a few were chosen to stand for the rest. The states were relaxed in DFT (VASP 6.6.1, r²SCAN+rVV10, PAW, a cutoff of 600 eV, no spin-orbit coupling and no U), keeping their symmetry. They were picked by the potential's energies, as the lowest states of the close polymorphs and of some unlike ones, with samples of the orderings, so some low states are left out. The relaxations used a coarser k-mesh than the final energies and bands. Spins started parallel, so other magnetic orders weren't tried here. A structure is given by its space group, its conventional cell in Å and degrees, and one atom of each site, with its Wyckoff position and fractional coordinates. Wave vectors and meshes refer to the primitive cell that was calculated, which isn't always the one printed. An atom's neighbours are those within 1.2 times the distance of its nearest, with each distance scaled by the two atoms' covalent radii, and any within the sum of those radii.

F3-21, an ordering of polymorph F3, has 52 atoms in the cell that was calculated.
Relaxed:
P1; a 9.292, b 13.104, c 13.316, α 71.2, β 83.5, γ 83.1
Al 0.113 0.250 0.821
Al 0.076 0.912 0.253
Al 0.613 0.750 0.821
Al 0.387 0.250 0.179
Cr 0.093 0.262 0.591
Cr 0.907 0.737 0.409
Cr 0.593 0.763 0.591
Cr 0.407 0.237 0.409
Ga 0.884 0.748 0.174
Ga 0.917 0.085 0.749
Ga 0.584 0.415 0.252
Ga 0.417 0.585 0.748
Ag 0.260 0.651 0.243
Ag 0.745 0.354 0.757
Ag 0.756 0.145 0.244
Ag 0.244 0.854 0.756
Br 0.797 0.610 0.333
Br 0.931 0.329 0.911
Br 0.790 0.643 0.916
Br 0.835 0.651 0.601
Br 0.210 0.358 0.085
Br 0.203 0.388 0.668
Br 0.165 0.349 0.399
Br 0.074 0.668 0.088
Br 0.002 0.915 0.855
Br 0.976 0.108 0.562
Br 0.137 0.621 0.434
Br 0.999 0.082 0.148
Br 0.178 0.629 0.796
Br 0.862 0.377 0.566
Br 0.026 0.892 0.437
Br 0.823 0.370 0.205
Br 0.298 0.111 0.332
Br 0.430 0.829 0.911
Br 0.289 0.141 0.916
Br 0.335 0.150 0.602
Br 0.706 0.862 0.083
Br 0.703 0.889 0.668
Br 0.665 0.849 0.398
Br 0.570 0.172 0.088
Br 0.502 0.415 0.855
Br 0.475 0.609 0.562
Br 0.638 0.122 0.435
Br 0.500 0.585 0.146
Br 0.678 0.129 0.796
Br 0.362 0.878 0.565
Br 0.525 0.392 0.439
Br 0.315 0.874 0.204
O 0.964 0.812 0.259
O 0.038 0.190 0.741
O 0.462 0.311 0.259
O 0.538 0.690 0.741
Al has 4 Br/O at 1.74–2.39 Å; Cr has 6 Br/O at 1.96–2.57 Å; Ga has 4 Br/O at 1.85–2.43 Å; Ag has 4 Br at 2.59–2.96 Å.
By those neighbours, no two Al share an anion; the Cr polyhedra share edges with one another and form isolated groups; no two Ga share an anion; no two Ag share an anion. All the bonds between cations and anions together form chains.
Volume 29.21 Å³/atom. Energy +1.8 meV/atom above DFT's lowest, where the learned potential had +2.6 above its own lowest of these.
On the final k-mesh, 3×2×2, the largest force is 0.007 eV/Å.
The gap is 1.78 eV, and direct to within 0.005 eV.
The valence top lies at k = (0.333, 0.500, 0.000) in the calculated cell's axes in the up spin, and is 47% Br p, 36% Ag d and 13% Cr d. Its inverse masses along x, y and z are 0.15, 0.23 and 0.14 per electron mass.
The conduction bottom lies at k = (0.333, 0.500, 0.500) in the calculated cell's axes in the up spin, and is 75% Cr d and 21% Br p. Its inverse masses along x, y and z are 0.19, 0.41 and 0.02 per electron mass.
The net moment's size is 12.00 μB for the 52 atoms, with Cr 2.73 in the atoms' spheres.
The relaxation and the bands in r²SCAN+rVV10 took 10644 s on 60 CPU cores (AMD EPYC), not counting earlier runs of it.

F3-4, an ordering of polymorph F3, has 52 atoms in the cell that was calculated.
Its relaxation, from the learned potential's structure, with the volume in Å³/atom, the pressure in GPa, the largest force in eV/Å and the energy in meV/atom above the last step's:
29.172 +0.50 0.156 +0.62
29.760 +0.34 0.149 +0.81
29.195 +0.07 0.029 +0.02
29.365 +0.07 0.032 +0.02
29.365 -0.02 0.030 +0.02
28.781 +0.22 0.021 +0.38
29.333 +0.05 0.032 0.00
Relaxed:
P1; a 9.331, b 13.126, c 13.287, α 71.3, β 83.4, γ 83.1
Al 0.112 0.250 0.821
Al 0.075 0.912 0.253
Al 0.925 0.088 0.747
Al 0.575 0.412 0.253
Cr 0.093 0.262 0.590
Cr 0.907 0.737 0.409
Cr 0.593 0.763 0.591
Cr 0.407 0.237 0.409
Ga 0.886 0.747 0.174
Ga 0.615 0.753 0.826
Ga 0.385 0.248 0.174
Ga 0.418 0.585 0.749
Ag 0.260 0.651 0.244
Ag 0.742 0.351 0.756
Ag 0.758 0.150 0.243
Ag 0.244 0.851 0.756
Br 0.799 0.610 0.333
Br 0.930 0.329 0.911
Br 0.793 0.641 0.918
Br 0.834 0.651 0.602
Br 0.207 0.360 0.083
Br 0.202 0.388 0.668
Br 0.166 0.349 0.399
Br 0.076 0.668 0.088
Br 0.002 0.918 0.851
Br 0.975 0.108 0.563
Br 0.137 0.622 0.435
Br 0.998 0.082 0.148
Br 0.179 0.628 0.797
Br 0.864 0.378 0.565
Br 0.025 0.892 0.437
Br 0.813 0.373 0.204
Br 0.299 0.110 0.333
Br 0.425 0.832 0.913
Br 0.288 0.143 0.916
Br 0.334 0.150 0.602
Br 0.708 0.860 0.082
Br 0.701 0.891 0.666
Br 0.666 0.849 0.397
Br 0.574 0.168 0.088
Br 0.503 0.415 0.855
Br 0.476 0.608 0.562
Br 0.637 0.121 0.435
Br 0.498 0.582 0.148
Br 0.687 0.127 0.795
Br 0.362 0.878 0.564
Br 0.525 0.391 0.437
Br 0.313 0.874 0.204
O 0.964 0.812 0.259
O 0.037 0.187 0.743
O 0.464 0.312 0.259
O 0.537 0.690 0.740
Al has 4 Br/O at 1.74–2.39 Å; Cr has 6 Br/O at 1.94–2.57 Å; Ga has 4 Br/O at 1.84–2.43 Å; Ag has 4 Br at 2.59–2.93 Å.
By those neighbours, the Al polyhedra share corners with one another and form isolated groups; the Cr polyhedra share edges with one another and form isolated groups; the Ga polyhedra share corners with one another and form isolated groups; no two Ag share an anion. All the bonds between cations and anions together form chains.

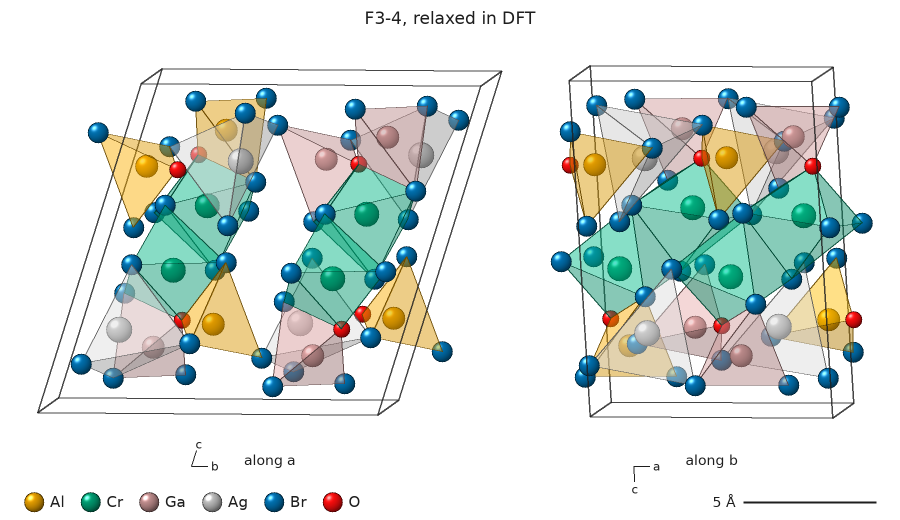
F3-4, relaxed in DFT, seen along a (left) and along b (right), with its conventional cell outlined. Polyhedra are drawn round Al, Cr, Ga and Ag.

Volume 29.33 Å³/atom. Energy +1.0 meV/atom above DFT's lowest, where the learned potential had +1.6 above its own lowest of these.
On the final k-mesh, 3×2×2, the largest force is 0.032 eV/Å.
The gap is 1.77 eV, and direct to within 0.005 eV.
The valence top lies at k = (0.333, 0.500, 0.000) in the calculated cell's axes in the up spin, and is 46% Br p, 37% Ag d and 14% Cr d. Its inverse masses along x, y and z are 0.13, 0.23 and 0.08 per electron mass.
The conduction bottom lies at k = (0.333, 0.500, 0.500) in the calculated cell's axes in the up spin, and is 74% Cr d and 21% Br p. Its inverse masses along x, y and z are 0.16, 0.39 and 0.02 per electron mass.
The net moment's size is 12.00 μB for the 52 atoms, with Cr 2.73 in the atoms' spheres.
The relaxation and the bands in r²SCAN+rVV10 took 9692 s on 60 CPU cores (AMD EPYC), not counting earlier runs of it.
The density of states per eV and atom, smeared by 0.1 eV, against the energy in eV from the valence top. An orbital's share counts only what lies in the atoms' spheres. Energies with no states are left out. Columns: total, O p, Cr d, Ga s, Br p, Br d, Ag d, up, down.
-7.2: 0.10 0.03 0.00 0.03 0.01 0.00 0.00 0.07 0.02
-7.0: 0.40 0.12 0.01 0.08 0.04 0.00 0.00 0.23 0.18
-6.8: 0.25 0.09 0.00 0.02 0.02 0.00 0.00 0.08 0.16
-6.6: 0.02 0.01 0.00 0.00 0.00 0.00 0.00 0.00 0.02
-5.8: 0.04 0.01 0.00 0.01 0.01 0.00 0.00 0.03 0.02
-5.6: 0.15 0.02 0.00 0.04 0.03 0.00 0.00 0.07 0.07
-5.4: 0.24 0.07 0.01 0.01 0.04 0.00 0.00 0.16 0.08
-5.2: 0.31 0.09 0.01 0.01 0.05 0.00 0.00 0.12 0.20
-5.0: 0.03 0.01 0.00 0.00 0.01 0.00 0.00 0.01 0.02
-4.8: 0.23 0.03 0.00 0.01 0.07 0.00 0.00 0.16 0.08
-4.6: 0.52 0.10 0.01 0.01 0.14 0.00 0.00 0.28 0.24
-4.4: 0.44 0.11 0.02 0.00 0.09 0.00 0.01 0.29 0.15
-4.2: 0.74 0.12 0.02 0.01 0.22 0.00 0.02 0.33 0.42
-4.0: 0.58 0.07 0.02 0.01 0.20 0.00 0.01 0.29 0.29
-3.8: 0.63 0.03 0.03 0.00 0.25 0.00 0.02 0.33 0.30
-3.6: 0.70 0.02 0.04 0.00 0.28 0.00 0.04 0.38 0.32
-3.4: 0.88 0.03 0.05 0.00 0.36 0.00 0.06 0.46 0.42
-3.2: 1.09 0.03 0.05 0.00 0.45 0.00 0.10 0.52 0.57
-3.0: 1.05 0.03 0.05 0.00 0.43 0.00 0.13 0.54 0.51
-2.8: 1.35 0.04 0.06 0.00 0.54 0.00 0.19 0.70 0.64
-2.6: 1.53 0.05 0.06 0.00 0.61 0.00 0.24 0.78 0.75
-2.4: 1.52 0.06 0.05 0.00 0.61 0.00 0.24 0.74 0.77
-2.2: 1.47 0.06 0.04 0.00 0.58 0.00 0.28 0.67 0.80
-2.0: 1.18 0.04 0.03 0.00 0.44 0.00 0.27 0.59 0.59
-1.8: 1.01 0.05 0.05 0.00 0.39 0.00 0.19 0.52 0.49
-1.6: 1.12 0.04 0.09 0.00 0.45 0.00 0.18 0.62 0.50
-1.4: 1.17 0.02 0.06 0.00 0.52 0.00 0.18 0.60 0.57
-1.2: 1.31 0.02 0.06 0.00 0.61 0.00 0.19 0.65 0.66
-1.0: 1.35 0.02 0.12 0.00 0.63 0.00 0.16 0.72 0.63
-0.8: 1.38 0.03 0.16 0.00 0.60 0.00 0.19 0.83 0.54
-0.6: 1.13 0.02 0.11 0.00 0.48 0.00 0.20 0.65 0.48
-0.4: 0.77 0.01 0.05 0.00 0.34 0.00 0.16 0.36 0.41
-0.2: 0.70 0.00 0.05 0.00 0.29 0.00 0.17 0.37 0.33
0.0: 0.36 0.00 0.04 0.00 0.14 0.00 0.09 0.29 0.07
0.2: 0.01 0.00 0.00 0.00 0.01 0.00 0.00 0.01 0.00
1.6: 0.01 0.00 0.01 0.00 0.00 0.00 0.00 0.01 0.00
1.8: 0.18 0.00 0.11 0.00 0.03 0.00 0.00 0.18 0.00
2.0: 0.18 0.00 0.11 0.00 0.04 0.00 0.00 0.18 0.00
2.2: 0.03 0.00 0.02 0.00 0.01 0.00 0.00 0.03 0.00
2.4: 0.16 0.01 0.10 0.00 0.03 0.00 0.00 0.16 0.00
2.6: 0.20 0.01 0.12 0.00 0.03 0.00 0.00 0.20 0.00
2.8: 0.03 0.00 0.02 0.00 0.00 0.00 0.00 0.01 0.02
3.0: 0.38 0.00 0.26 0.01 0.02 0.01 0.00 0.00 0.38
3.2: 0.59 0.00 0.41 0.01 0.04 0.01 0.00 0.00 0.59
3.4: 0.35 0.00 0.24 0.01 0.03 0.01 0.00 0.01 0.35
3.6: 0.29 0.00 0.18 0.02 0.03 0.00 0.00 0.02 0.28
3.8: 0.36 0.01 0.18 0.06 0.05 0.01 0.00 0.07 0.29
4.0: 0.20 0.01 0.05 0.07 0.04 0.00 0.00 0.09 0.12
4.2: 0.26 0.01 0.02 0.14 0.07 0.01 0.00 0.13 0.13
4.4: 0.19 0.01 0.01 0.10 0.05 0.01 0.00 0.08 0.11
4.6: 0.09 0.00 0.01 0.03 0.02 0.00 0.00 0.03 0.06
4.8: 0.22 0.00 0.00 0.03 0.04 0.01 0.00 0.12 0.10
5.0: 0.31 0.00 0.01 0.01 0.05 0.01 0.00 0.15 0.15
5.2: 0.19 0.00 0.00 0.00 0.03 0.01 0.00 0.08 0.11
5.4: 0.18 0.00 0.00 0.00 0.03 0.01 0.00 0.10 0.08
5.6: 0.40 0.00 0.00 0.00 0.07 0.02 0.00 0.20 0.20
5.8: 0.33 0.01 0.00 0.00 0.05 0.02 0.00 0.16 0.16
6.0: 0.40 0.01 0.00 0.00 0.04 0.02 0.00 0.20 0.20
6.2: 0.35 0.01 0.00 0.00 0.03 0.02 0.00 0.18 0.17
6.4: 0.47 0.00 0.00 0.01 0.04 0.03 0.00 0.24 0.23
6.6: 0.59 0.00 0.00 0.01 0.05 0.04 0.00 0.29 0.30
6.8: 0.53 0.00 0.00 0.01 0.04 0.04 0.00 0.27 0.26
7.0: 0.63 0.01 0.00 0.01 0.05 0.04 0.00 0.33 0.30
7.2: 0.76 0.01 0.00 0.01 0.07 0.05 0.00 0.40 0.36
7.4: 0.63 0.01 0.00 0.01 0.06 0.05 0.00 0.29 0.34
7.6: 0.49 0.01 0.00 0.01 0.04 0.04 0.00 0.26 0.24
7.8: 0.53 0.01 0.00 0.01 0.04 0.04 0.00 0.28 0.26
8.0: 0.47 0.01 0.00 0.01 0.04 0.04 0.00 0.23 0.24
8.2: 0.41 0.01 0.00 0.01 0.03 0.04 0.00 0.20 0.21
8.4: 0.47 0.01 0.00 0.02 0.04 0.04 0.00 0.23 0.23

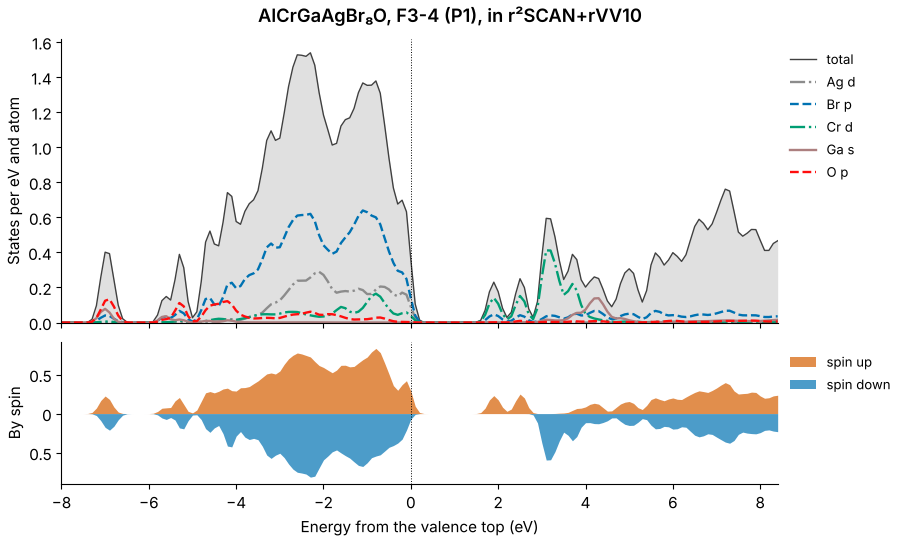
Density of states of F3-4, smeared by 0.1 eV. The gap on the k-mesh is 1.77 eV. The valence top has most weight on Br p, and the conduction bottom on Cr d. No bands along a path were calculated for this cell of 52 atoms.

F3-6, an ordering of polymorph F3, has 52 atoms in the cell that was calculated.
Relaxed:
P1; a 9.312, b 13.128, c 13.316, α 71.2, β 83.4, γ 83.2
Al 0.887 0.751 0.179
Al 0.075 0.913 0.252
Al 0.388 0.251 0.179
Al 0.575 0.413 0.252
Cr 0.092 0.264 0.590
Cr 0.906 0.738 0.409
Cr 0.592 0.764 0.590
Cr 0.406 0.238 0.409
Ga 0.115 0.251 0.826
Ga 0.918 0.084 0.747
Ga 0.615 0.752 0.826
Ga 0.418 0.584 0.747
Ag 0.258 0.650 0.243
Ag 0.743 0.350 0.756
Ag 0.758 0.150 0.243
Ag 0.243 0.849 0.756
Br 0.798 0.613 0.332
Br 0.926 0.331 0.912
Br 0.792 0.639 0.917
Br 0.834 0.652 0.601
Br 0.211 0.357 0.084
Br 0.202 0.390 0.667
Br 0.166 0.351 0.397
Br 0.070 0.672 0.090
Br 0.002 0.914 0.853
Br 0.976 0.110 0.560
Br 0.136 0.623 0.434
Br 0.998 0.083 0.148
Br 0.178 0.627 0.796
Br 0.862 0.379 0.564
Br 0.025 0.893 0.436
Br 0.814 0.374 0.204
Br 0.298 0.113 0.332
Br 0.425 0.831 0.912
Br 0.292 0.138 0.918
Br 0.334 0.152 0.601
Br 0.711 0.858 0.084
Br 0.701 0.890 0.667
Br 0.666 0.851 0.397
Br 0.570 0.171 0.090
Br 0.502 0.414 0.854
Br 0.475 0.609 0.560
Br 0.636 0.123 0.434
Br 0.498 0.583 0.148
Br 0.678 0.127 0.795
Br 0.362 0.879 0.565
Br 0.525 0.393 0.436
Br 0.313 0.874 0.204
O 0.963 0.813 0.257
O 0.036 0.190 0.739
O 0.464 0.313 0.257
O 0.536 0.690 0.739
Al has 4 Br/O at 1.75–2.39 Å; Cr has 6 Br/O at 1.94–2.57 Å; Ga has 4 Br/O at 1.84–2.43 Å; Ag has 4 Br at 2.59–2.92 Å.
By those neighbours, the Al polyhedra share corners with one another and form isolated groups; the Cr polyhedra share edges with one another and form isolated groups; the Ga polyhedra share corners with one another and form isolated groups; no two Ag share an anion. All the bonds between cations and anions together form chains.
Volume 29.33 Å³/atom. Energy +1.3 meV/atom above DFT's lowest, where the learned potential had +2.0 above its own lowest of these.
On the final k-mesh, 3×2×2, the largest force is 0.023 eV/Å.
The gap is 1.78 eV, and direct to within 0.005 eV.
The valence top lies at k = (0.333, 0.500, 0.000) in the calculated cell's axes in the up spin, and is 47% Br p, 37% Ag d and 13% Cr d. Its inverse masses along x, y and z are 0.14, 0.22 and 0.10 per electron mass.
The conduction bottom lies at k = (0.333, 0.500, 0.500) in the calculated cell's axes in the up spin, and is 74% Cr d and 21% Br p. Its inverse masses along x, y and z are 0.18, 0.40 and 0.01 per electron mass.
The net moment's size is 12.00 μB for the 52 atoms, with Cr 2.73 in the atoms' spheres.
The relaxation and the bands in r²SCAN+rVV10 took 25364 s on 16 CPU cores (Intel(R) Xeon(R) Processor @ 2.80GHz).

S102, an ordered state, has 26 atoms in the cell that was calculated.
Relaxed:
P1; a 7.698, b 8.407, c 13.255, α 91.9, β 106.4, γ 111.9
Al 0.977 0.767 0.730
Al 0.972 0.202 0.264
Cr 0.891 0.423 0.098
Cr 0.141 0.592 0.903
Ga 0.003 0.613 0.326
Ga 0.988 0.369 0.682
Ag 0.503 0.911 0.739
Ag 0.525 0.252 0.269
Br 0.161 0.307 0.849
Br 0.146 0.391 0.559
Br 0.326 0.771 0.417
Br 0.246 0.587 0.099
Br 0.763 0.567 0.408
Br 0.885 0.710 0.159
Br 0.789 0.427 0.903
Br 0.657 0.179 0.624
Br 0.255 0.180 0.366
Br 0.934 0.138 0.081
Br 0.487 0.759 0.910
Br 0.648 0.696 0.654
Br 0.714 0.020 0.313
Br 0.536 0.269 0.075
Br 0.085 0.871 0.915
Br 0.162 0.959 0.645
O 0.033 0.585 0.749
O 0.974 0.408 0.251
Al has 4 Br/O at 1.74–2.38 Å; Cr has 6 Br/O at 1.97–2.56 Å; Ga has 4 Br/O at 1.86–2.44 Å; Ag has 4 Br at 2.60–2.84 Å.
By those neighbours, no two Al share an anion; the Cr polyhedra share edges with one another and form isolated groups; no two Ga share an anion; no two Ag share an anion. All the bonds between cations and anions together form sheets.
Volume 29.01 Å³/atom. Energy +6.2 meV/atom above DFT's lowest, where the learned potential had +6.8 above its own lowest of these.
On the final k-mesh, 4×3×2, the largest force is 0.018 eV/Å.
The gap is 1.71 eV, and the smallest direct one 1.72 eV.
The valence top lies at X in the up spin, and is 48% Br p, 39% Ag d and 10% Cr d. Its inverse masses along x, y and z are 0.39, 0.15 and 0.24 per electron mass.
The conduction bottom lies at Z in the up spin, and is 75% Cr d and 20% Br p. Its inverse masses along x, y and z are 0.48, 0.76 and 0.05 per electron mass.
The net moment's size is 6.00 μB for the 26 atoms, with Cr 2.74 in the atoms' spheres.
The relaxation and the bands in r²SCAN+rVV10 took 8650 s on 16 CPU cores (AMD EPYC).

S197, an ordered state, has 26 atoms in the cell that was calculated.
Relaxed:
P1; a 7.060, b 9.947, c 10.196, α 100.9, β 91.5, γ 90.9
Al 0.843 0.354 0.653
Al 0.368 0.078 0.994
Cr 0.211 0.827 0.811
Cr 0.811 0.696 0.684
Ga 0.675 0.505 0.423
Ga 0.201 0.849 0.152
Ag 0.974 0.951 0.459
Ag 0.343 0.440 0.910
Br 0.363 0.645 0.147
Br 0.631 0.758 0.492
Br 0.733 0.165 0.497
Br 0.156 0.252 0.032
Br 0.897 0.941 0.794
Br 0.126 0.717 0.570
Br 0.166 0.321 0.664
Br 0.902 0.472 0.268
Br 0.878 0.830 0.187
Br 0.013 0.638 0.873
Br 0.397 0.022 0.754
Br 0.386 0.404 0.378
Br 0.307 0.010 0.341
Br 0.709 0.345 0.857
Br 0.647 0.127 0.103
Br 0.511 0.685 0.816
O 0.257 0.918 0.998
O 0.777 0.504 0.597
Al has 4 Br/O at 1.77–2.42 Å; Cr has 6 Br/O at 1.96–2.57 Å; Ga has 4 Br/O at 1.88–2.51 Å; Ag has 5 or 6 Br at 2.72–3.14 Å.
By those neighbours, no two Al share an anion; the Cr polyhedra share corners and faces with one another and form chains; no two Ga share an anion; no two Ag share an anion. All the bonds between cations and anions together form a three-dimensional network.
Volume 27.02 Å³/atom. Energy +8.7 meV/atom above DFT's lowest, where the learned potential had +11.4 above its own lowest of these.
On the final k-mesh, 4×3×3, the largest force is 0.022 eV/Å.
The gap is 1.31 eV, and the smallest direct one 1.34 eV.
The valence top lies at T_2 in the up spin, and is 62% Br p, 33% Ag d and 4% Cr d. Its inverse masses along x, y and z are 0.29, 0.29 and 0.51 per electron mass.
The conduction bottom lies at R_2 in the up spin, and is 72% Cr d and 24% Br p. Its inverse masses along x, y and z are 0.68, 0.24 and 0.32 per electron mass.
The net moment's size is 6.00 μB for the 26 atoms, with Cr 2.75 and Br -0.05 to 0.00 in the atoms' spheres.
The relaxation and the bands in r²SCAN+rVV10 took 8058 s on 16 CPU cores (Intel(R) Xeon(R) Processor).

S201, an ordered state, has 26 atoms in the cell that was calculated.
Relaxed:
P1; a 7.195, b 8.335, c 13.751, α 74.9, β 85.7, γ 75.4
Al 0.790 0.120 0.231
Al 0.512 0.113 0.803
Cr 0.861 0.258 0.404
Cr 0.519 0.365 0.601
Ga 0.578 0.509 0.782
Ga 0.865 0.518 0.196
Ag 0.203 0.811 0.510
Ag 0.722 0.950 0.039
Br 0.629 0.633 0.599
Br 0.849 0.427 0.874
Br 0.032 0.949 0.160
Br 0.206 0.102 0.399
Br 0.515 0.189 0.142
Br 0.752 0.986 0.405
Br 0.173 0.517 0.604
Br 0.313 0.687 0.831
Br 0.093 0.541 0.074
Br 0.958 0.541 0.358
Br 0.421 0.080 0.647
Br 0.293 0.093 0.929
Br 0.562 0.690 0.150
Br 0.513 0.416 0.414
Br 0.868 0.205 0.590
Br 0.805 0.927 0.851
O 0.535 0.320 0.746
O 0.842 0.297 0.258
Al has 4 Br/O at 1.74–2.39 Å; Cr has 6 Br/O at 1.94–2.57 Å; Ga has 4 Br/O at 1.86–2.49 Å; Ag has 2 or 4 Br at 2.51–2.87 Å.
By those neighbours, no two Al share an anion; the Cr polyhedra share edges with one another and form isolated groups; no two Ga share an anion; no two Ag share an anion. All the bonds between cations and anions together form a three-dimensional network.
Volume 29.64 Å³/atom. Energy +12.1 meV/atom above DFT's lowest, where the learned potential had +11.6 above its own lowest of these.
On the final k-mesh, 4×3×2, the largest force is 0.024 eV/Å.
The gap is 1.74 eV, and direct.
The valence top lies at X in the up spin, and is 57% Br p, 36% Ag d and 5% Cr d. Its inverse masses along x, y and z are 0.27, 0.33 and 0.03 per electron mass.
The conduction bottom lies at X in the up spin, and is 74% Cr d and 22% Br p. Its inverse masses along x, y and z are 0.48, 0.54 and 0.01 per electron mass.
The net moment's size is 6.00 μB for the 26 atoms, with Cr 2.74 in the atoms' spheres.
The relaxation and the bands in r²SCAN+rVV10 took 7638 s on 16 CPU cores (Intel(R) Xeon(R) Processor).

S330, an ordered state, has 26 atoms in the cell that was calculated.
Relaxed:
Cc; a 6.869, b 17.972, c 11.927, α 90.0, β 94.9, γ 90.0
Al 4a 0.243 0.051 0.847
Cr 4a 0.902 0.466 0.106
Ga 4a 0.799 0.305 0.171
Ag 4a 0.789 0.174 0.764
Br 4a 0.006 0.249 0.609
Br 4a 0.237 0.467 0.202
Br 4a 0.088 0.158 0.922
Br 4a 0.581 0.469 0.978
Br 4a 0.000 0.230 0.288
Br 4a 0.541 0.052 0.965
Br 4a 0.975 0.342 0.011
Br 4a 0.788 0.436 0.730
O 4a 0.289 0.097 0.718
Al has 5 Br/O at 1.79–2.53 Å; Cr has 6 Br/O at 1.96–2.58 Å; Ga has 4 Br/O at 1.85–2.43 Å; Ag has 4 Br at 2.65–2.82 Å.
By those neighbours, no two Al share an anion; no two Cr share an anion; no two Ga share an anion; no two Ag share an anion. All the bonds between cations and anions together form sheets.
Volume 28.21 Å³/atom. Energy +19.2 meV/atom above DFT's lowest, where the learned potential had +22.6 above its own lowest of these.
On the final k-mesh, 4×3×2, the largest force is 0.015 eV/Å.
The gap is 1.90 eV, and direct to within 0.005 eV.
The valence top lies at Γ in the up spin, and is 54% Br p, 33% Ag d and 10% Cr d. Its inverse masses along x, y and z are 0.02, 0.24 and 0.64 per electron mass.
The conduction bottom lies at V_2 in the up spin, and is 72% Cr d and 24% Br p. Its inverse masses along x, y and z are 0.43, 0.02 and 0.47 per electron mass.
The net moment's size is 6.00 μB for the 26 atoms, with Cr 2.73 in the atoms' spheres.
The relaxation and the bands in r²SCAN+rVV10 took 5952 s on 16 CPU cores (AMD EPYC).

S87, an ordered state, has 26 atoms in the cell that was calculated.
Relaxed:
P1; a 7.712, b 8.324, c 13.160, α 85.5, β 88.9, γ 67.7
Al 0.201 0.493 0.673
Al 0.214 0.093 0.740
Cr 0.172 0.362 0.891
Cr 0.489 0.303 0.105
Ga 0.459 0.164 0.327
Ga 0.442 0.582 0.258
Ag 0.915 0.226 0.302
Ag 0.738 0.443 0.693
Br 0.458 0.018 0.176
Br 0.728 0.046 0.425
Br 0.936 0.618 0.574
Br 0.828 0.501 0.873
Br 0.457 0.461 0.572
Br 0.203 0.645 0.818
Br 0.832 0.164 0.123
Br 0.707 0.576 0.341
Br 0.954 0.092 0.658
Br 0.167 0.059 0.919
Br 0.138 0.434 0.072
Br 0.197 0.202 0.426
Br 0.490 0.905 0.686
Br 0.522 0.231 0.922
Br 0.494 0.607 0.076
Br 0.158 0.763 0.312
O 0.451 0.358 0.246
O 0.208 0.306 0.746
Al has 4 Br/O at 1.75–2.39 Å; Cr has 6 Br/O at 1.95–2.58 Å; Ga has 4 Br/O at 1.84–2.43 Å; Ag has 4 Br at 2.59–2.85 Å.
By those neighbours, the Al polyhedra share corners with one another and form isolated groups; the Cr polyhedra share edges with one another and form isolated groups; the Ga polyhedra share corners with one another and form isolated groups; no two Ag share an anion. All the bonds between cations and anions together form chains.
Volume 29.96 Å³/atom. Energy +1.9 meV/atom above DFT's lowest, where the learned potential had +2.6 above its own lowest of these.
On the final k-mesh, 3×3×2, the largest force is 0.017 eV/Å.
The gap is 1.73 eV, and the smallest direct one 1.74 eV.
The valence top lies at Z in the up spin, and is 48% Br p, 38% Ag d and 10% Cr d. Its inverse masses along x, y and z are 0.29, 0.01 and 0.07 per electron mass.
The conduction bottom lies at Γ in the up spin, and is 73% Cr d and 22% Br p. Its inverse masses along x, y and z are 0.10, 0.54 and 0.04 per electron mass.
The net moment's size is 6.00 μB for the 26 atoms, with Cr 2.73 in the atoms' spheres.
The relaxation and the bands in r²SCAN+rVV10 took 16359 s on 16 CPU cores (Intel(R) Xeon(R) Processor @ 2.80GHz).

S89, an ordered state, has 52 atoms in the cell that was calculated.
Relaxed:
P1; a 7.667, b 14.328, c 15.543, α 67.4, β 84.5, γ 84.0
Al 0.455 0.676 0.893
Al 0.692 0.257 0.612
Al 0.954 0.675 0.394
Al 0.760 0.742 0.564
Cr 0.340 0.893 0.868
Cr 0.610 0.107 0.809
Cr 0.842 0.893 0.368
Cr 0.112 0.106 0.309
Ga 0.495 0.329 0.785
Ga 0.255 0.741 0.069
Ga 0.994 0.328 0.286
Ga 0.197 0.259 0.107
Ag 0.992 0.298 0.766
Ag 0.964 0.699 0.907
Ag 0.488 0.299 0.269
Ag 0.460 0.700 0.410
Br 0.426 0.180 0.920
Br 0.700 0.426 0.802
Br 0.260 0.576 0.874
Br 0.068 0.876 0.804
Br 0.703 0.578 0.956
Br 0.524 0.819 0.758
Br 0.881 0.124 0.874
Br 0.945 0.340 0.577
Br 0.999 0.658 0.099
Br 0.177 0.922 0.007
Br 0.328 0.074 0.757
Br 0.245 0.425 0.719
Br 0.948 0.686 0.680
Br 0.622 0.926 0.920
Br 0.774 0.079 0.670
Br 0.000 0.315 0.994
Br 0.927 0.179 0.420
Br 0.197 0.426 0.303
Br 0.202 0.577 0.456
Br 0.570 0.875 0.305
Br 0.758 0.577 0.375
Br 0.025 0.818 0.259
Br 0.383 0.123 0.374
Br 0.453 0.341 0.077
Br 0.506 0.660 0.599
Br 0.680 0.920 0.508
Br 0.830 0.072 0.257
Br 0.743 0.424 0.221
Br 0.452 0.685 0.183
Br 0.124 0.925 0.420
Br 0.276 0.078 0.170
Br 0.503 0.313 0.497
O 0.593 0.248 0.721
O 0.361 0.751 0.954
O 0.092 0.247 0.223
O 0.860 0.749 0.456
Al has 4 Br/O at 1.74–2.39 Å; Cr has 6 Br/O at 1.94–2.58 Å; Ga has 4 Br/O at 1.85–2.43 Å; Ag has 4 Br at 2.58–2.90 Å.
By those neighbours, the Al polyhedra share corners with one another and form isolated groups; the Cr polyhedra share edges with one another and form isolated groups; the Ga polyhedra share corners with one another and form isolated groups; no two Ag share an anion. All the bonds between cations and anions together form chains.
Volume 30.10 Å³/atom. Energy +3.2 meV/atom above DFT's lowest, where the learned potential had +3.9 above its own lowest of these.
On the final k-mesh, 3×2×2, the largest force is 0.023 eV/Å.
The gap is 1.69 eV, and direct to within 0.005 eV.
The valence top lies at k = (0.000, 0.500, 0.500) in the calculated cell's axes in the up spin, and is 48% Br p, 40% Ag d and 10% Cr d. Its inverse masses along x, y and z are 0.16, 0.06 and 0.03 per electron mass.
The conduction bottom lies at k = (0.000, 0.500, 0.000) in the calculated cell's axes in the up spin, and is 74% Cr d and 22% Br p. Its inverse masses along x, y and z are 0.05, 0.07 and 0.37 per electron mass.
The net moment's size is 12.00 μB for the 52 atoms, with Cr 2.73 in the atoms' spheres.
The relaxation and the bands in r²SCAN+rVV10 took 14503 s on 16 CPU cores (AMD EPYC).

S94, an ordered state of polymorph S98, has 52 atoms in the cell that was calculated.
Relaxed:
P1; a 8.833, b 13.506, c 14.194, α 105.8, β 100.3, γ 94.0
Al 0.476 0.846 0.818
Al 0.026 0.653 0.184
Al 0.976 0.346 0.818
Al 0.741 0.511 0.754
Cr 0.370 0.852 0.605
Cr 0.131 0.648 0.398
Cr 0.870 0.351 0.605
Cr 0.630 0.147 0.398
Ga 0.267 0.484 0.247
Ga 0.233 0.014 0.756
Ga 0.520 0.155 0.180
Ga 0.766 0.983 0.246
Ag 0.840 0.410 0.203
Ag 0.658 0.090 0.800
Ag 0.343 0.908 0.204
Ag 0.161 0.591 0.799
Br 0.970 0.772 0.327
Br 0.819 0.544 0.077
Br 0.351 0.760 0.907
Br 0.125 0.728 0.577
Br 0.682 0.955 0.925
Br 0.532 0.727 0.675
Br 0.376 0.770 0.425
Br 0.151 0.738 0.095
Br 0.382 0.171 0.842
Br 0.203 0.991 0.578
Br 0.891 0.536 0.382
Br 0.489 0.522 0.196
Br 0.011 0.976 0.806
Br 0.610 0.964 0.620
Br 0.297 0.508 0.425
Br 0.116 0.327 0.160
Br 0.470 0.274 0.328
Br 0.313 0.041 0.074
Br 0.850 0.260 0.907
Br 0.625 0.229 0.577
Br 0.183 0.454 0.925
Br 0.030 0.226 0.676
Br 0.876 0.270 0.426
Br 0.654 0.240 0.093
Br 0.883 0.668 0.840
Br 0.705 0.491 0.579
Br 0.388 0.037 0.381
Br 0.988 0.021 0.196
Br 0.518 0.479 0.804
Br 0.112 0.462 0.621
Br 0.795 0.007 0.425
Br 0.616 0.826 0.159
O 0.142 0.591 0.256
O 0.358 0.908 0.746
O 0.643 0.090 0.258
O 0.858 0.410 0.747
Al has 4 Br/O at 1.74–2.39 Å; Cr has 6 Br/O at 1.94–2.58 Å; Ga has 4 Br/O at 1.84–2.43 Å; Ag has 4 Br at 2.59–2.90 Å.
By those neighbours, the Al polyhedra share corners with one another and form isolated groups; the Cr polyhedra share edges with one another and form isolated groups; the Ga polyhedra share corners with one another and form isolated groups; no two Ag share an anion. All the bonds between cations and anions together form chains.
Volume 30.60 Å³/atom. Energy +5.2 meV/atom above DFT's lowest, where the learned potential had +5.6 above its own lowest of these.
On the final k-mesh, 3×2×2, the largest force is 0.022 eV/Å.
The gap is 1.81 eV, and direct to within 0.005 eV.
The valence top lies at k = (0.000, 0.000, 0.000) in the calculated cell's axes in the up spin, and is 51% Br p, 33% Ag d and 13% Cr d. Its inverse masses along x, y and z are 0.06, 0.20 and 0.32 per electron mass.
The conduction bottom lies at k = (0.000, 0.000, 0.500) in the calculated cell's axes in the up spin, and is 74% Cr d and 21% Br p. Its inverse masses along x, y and z are 0.25, 0.41 and 0.04 per electron mass.
The net moment's size is 12.00 μB for the 52 atoms, with Cr 2.73 in the atoms' spheres.
The relaxation and the bands in r²SCAN+rVV10 took 29104 s on 16 CPU cores (AMD EPYC).

S96, an ordered state, has 52 atoms in the cell that was calculated.
Relaxed:
P1; a 7.655, b 8.403, c 25.600, α 81.0, β 89.4, γ 68.5
Al 0.903 0.750 0.134
Al 0.679 0.188 0.371
Al 0.307 0.403 0.656
Al 0.294 0.809 0.623
Cr 0.668 0.420 0.451
Cr 0.818 0.586 0.047
Cr 0.155 0.418 0.947
Cr 0.308 0.579 0.543
Ga 0.668 0.603 0.336
Ga 0.860 0.355 0.156
Ga 0.111 0.650 0.838
Ga 0.063 0.249 0.859
Ag 0.376 0.900 0.130
Ag 0.126 0.252 0.368
Ag 0.848 0.742 0.626
Ag 0.591 0.109 0.864
Br 0.759 0.305 0.073
Br 0.649 0.372 0.220
Br 0.392 0.755 0.289
Br 0.314 0.565 0.447
Br 0.952 0.559 0.296
Br 0.690 0.712 0.417
Br 0.170 0.410 0.045
Br 0.162 0.164 0.185
Br 0.447 0.162 0.320
Br 0.629 0.127 0.462
Br 0.476 0.761 0.044
Br 0.197 0.673 0.172
Br 0.965 0.011 0.347
Br 0.012 0.281 0.463
Br 0.891 0.860 0.043
Br 0.677 0.942 0.177
Br 0.288 0.287 0.578
Br 0.319 0.634 0.774
Br 0.809 0.843 0.810
Br 0.802 0.594 0.950
Br 0.029 0.437 0.697
Br 0.214 0.699 0.921
Br 0.662 0.434 0.547
Br 0.575 0.247 0.705
Br 0.764 0.341 0.822
Br 0.079 0.144 0.953
Br 0.964 0.717 0.531
Br 0.527 0.835 0.674
Br 0.296 0.057 0.817
Br 0.497 0.241 0.952
Br 0.346 0.871 0.532
Br 0.008 0.986 0.646
O 0.852 0.572 0.124
O 0.666 0.398 0.375
O 0.308 0.599 0.620
O 0.123 0.433 0.871
Al has 4 Br/O at 1.74–2.39 Å; Cr has 6 Br/O at 1.94–2.57 Å; Ga has 4 Br/O at 1.85–2.43 Å; Ag has 4 Br at 2.59–2.85 Å.
By those neighbours, the Al polyhedra share corners with one another and form isolated groups; the Cr polyhedra share edges with one another and form isolated groups; the Ga polyhedra share corners with one another and form isolated groups; no two Ag share an anion. All the bonds between cations and anions together form chains and sheets.
Volume 29.07 Å³/atom. Energy +5.4 meV/atom above DFT's lowest, where the learned potential had +6.1 above its own lowest of these.
On the final k-mesh, 3×3×1, the largest force is 0.020 eV/Å.
The gap is 1.70 eV, and the smallest direct one 1.74 eV.
The valence top lies at k = (0.000, 0.000, 0.000) in the calculated cell's axes in the up spin, and is 48% Br p, 39% Ag d and 10% Cr d. Its inverse masses along x, y and z are 0.38, 0.09 and 0.15 per electron mass.
The conduction bottom lies at k = (0.333, 0.000, 0.000) in the calculated cell's axes in the up spin, and is 74% Cr d and 21% Br p. Its inverse masses along x, y and z are 0.29, 0.67 and 0.00 per electron mass.
The net moment's size is 12.00 μB for the 52 atoms, with Cr 2.73 in the atoms' spheres.
The relaxation and the bands in r²SCAN+rVV10 took 13446 s on 60 CPU cores (Intel(R) Xeon(R) Processor), not counting earlier runs of it.

S98, an ordered state, has 52 atoms in the cell that was calculated.
Relaxed:
P1; a 7.827, b 15.277, c 15.325, α 119.0, β 91.2, γ 94.2
Al 0.795 0.151 0.682
Al 0.657 0.008 0.252
Al 0.634 0.983 0.746
Al 0.135 0.483 0.746
Cr 0.735 0.202 0.895
Cr 0.557 0.788 0.102
Cr 0.235 0.703 0.896
Cr 0.058 0.288 0.102
Ga 0.494 0.838 0.320
Ga 0.299 0.653 0.679
Ga 0.994 0.337 0.319
Ga 0.162 0.513 0.254
Ag 0.964 0.862 0.295
Ag 0.328 0.131 0.701
Ag 0.461 0.357 0.296
Ag 0.830 0.629 0.703
Br 0.412 0.680 0.172
Br 0.714 0.843 0.425
Br 0.583 0.147 0.575
Br 0.456 0.259 0.879
Br 0.030 0.086 0.594
Br 0.877 0.309 0.824
Br 0.835 0.730 0.119
Br 0.920 0.060 0.339
Br 0.370 0.932 0.660
Br 0.596 0.062 0.921
Br 0.265 0.835 0.075
Br 0.257 0.909 0.407
Br 0.318 0.362 0.697
Br 0.027 0.155 0.922
Br 0.697 0.928 0.076
Br 0.972 0.632 0.304
Br 0.914 0.179 0.171
Br 0.213 0.344 0.426
Br 0.536 0.583 0.592
Br 0.957 0.761 0.880
Br 0.080 0.647 0.573
Br 0.380 0.811 0.826
Br 0.336 0.229 0.117
Br 0.429 0.559 0.340
Br 0.872 0.431 0.658
Br 0.094 0.562 0.921
Br 0.766 0.335 0.073
Br 0.756 0.407 0.406
Br 0.816 0.862 0.696
Br 0.527 0.655 0.924
Br 0.198 0.427 0.075
Br 0.473 0.128 0.301
O 0.570 0.894 0.243
O 0.723 0.095 0.753
O 0.069 0.392 0.241
O 0.223 0.596 0.755
Al has 4 Br/O at 1.75–2.39 Å; Cr has 6 Br/O at 1.94–2.58 Å; Ga has 4 Br/O at 1.84–2.43 Å; Ag has 4 Br at 2.59–2.92 Å.
By those neighbours, the Al polyhedra share corners with one another and form isolated groups; the Cr polyhedra share edges with one another and form isolated groups; the Ga polyhedra share corners with one another and form isolated groups; no two Ag share an anion. All the bonds between cations and anions together form chains.
Volume 30.67 Å³/atom. Energy +6.2 meV/atom above DFT's lowest, where the learned potential had +6.7 above its own lowest of these.
On the final k-mesh, 3×2×2, the largest force is 0.027 eV/Å.
The gap is 1.81 eV, and direct to within 0.005 eV.
The valence top lies at k = (0.000, 0.000, 0.000) in the calculated cell's axes in the up spin, and is 51% Br p, 33% Ag d and 13% Cr d. Its inverse masses along x, y and z are 0.16, 0.21 and 0.08 per electron mass.
The conduction bottom lies at k = (0.000, 0.500, 0.000) in the calculated cell's axes in the up spin, and is 74% Cr d and 21% Br p. Its inverse masses along x, y and z are 0.16, 0.19 and 0.38 per electron mass.
The net moment's size is 12.00 μB for the 52 atoms, with Cr 2.73 in the atoms' spheres.
The relaxation and the bands in r²SCAN+rVV10 took 14179 s on 16 CPU cores (AMD EPYC).
